# Inelastic neutron scattering: Zn4Cu5Si2, polymorph F2

Zn4Cu5Si2 is treated as an alloy, with no charges.

The phonons here are calculated in the learned interatomic potential that was used for the structure search.

A neutron that creates a phonon loses that phonon's energy, so the scattering at each momentum transfer Q maps the spectrum. For one mode of angular frequency ω and eigenvector e, the strength is |Σ b·exp(−Q·U·Q/2)·(Q·e)/√m|²·(n + 1)·ħ/(2ω). Σ runs over the primitive cell's N atoms, b is the natural element's coherent scattering length in pymatgen's table, U the atom's mean square displacement, m its mass and n the mode's occupation. The dynamical matrix is taken at Q with the atoms' positions in its phases, so e already holds the phase factor through which the atoms interfere. S(Q, E) is the sum of the strengths in an energy bin, averaged over the directions of Q, and divided by N and by the bin's width. Modes under 0.1 THz are left out.

Polymorph F2's values are those of ordering F2-1 (C2, 44 atoms) alone. It stands for 100% of the weight at 300 K, which is its own and that of any other orderings that weren't calculated and are assigned to it. It is periodic, so disorder among the sites isn't included.

## Polymorph F2

The phonons are the learned potential's, from a supercell of 3124 atoms. In each of 40 shells of Q, 0.25 1/Å thick, 100 vectors were drawn at random. The table gives S(Q, E) in thousandths of fm² per meV and atom, averaged over ranges of Q in 1/Å. Empty rows are skipped. Below the optical modes the scattering comes from few of the vectors, and is the least sure. Warming fills the low modes, but its thermal factor also weakens every one-phonon line, so the warm spectrum can lie under the cold one at high energies.

| Energy (meV) | 20 K, Q 0 to 2 | 20 K, Q 2 to 4 | 20 K, Q 4 to 6 | 20 K, Q 6 to 8 | 20 K, Q 8 to 10 | 300 K, Q 2 to 10 |
| --- | --- | --- | --- | --- | --- | --- |
| 0.0 to 1.1 | 0.0 | 0.8 | 1.5 | 6.0 | 79.1 | 167.4 |
| 1.1 to 2.2 | 0.1 | 1.3 | 3.8 | 10.1 | 23.5 | 62.0 |
| 2.2 to 3.3 | 0.1 | 8.7 | 32.6 | 34.6 | 83.9 | 189.1 |
| 3.3 to 4.4 | 0.2 | 21.8 | 35.5 | 55.8 | 115.4 | 224.8 |
| 4.4 to 5.5 | 0.7 | 35.7 | 87.8 | 137.0 | 210.2 | 388.1 |
| 5.5 to 6.6 | 1.3 | 48.1 | 117.7 | 206.8 | 279.3 | 449.8 |
| 6.6 to 7.7 | 2.0 | 68.1 | 143.1 | 258.0 | 361.1 | 506.2 |
| 7.7 to 8.8 | 1.7 | 52.6 | 121.6 | 212.9 | 320.2 | 384.8 |
| 8.8 to 9.9 | 1.9 | 59.1 | 143.0 | 228.7 | 361.0 | 393.1 |
| 9.9 to 11.0 | 2.1 | 63.2 | 145.8 | 243.9 | 376.8 | 379.1 |
| 11.0 to 12.1 | 2.0 | 50.7 | 123.6 | 217.1 | 329.8 | 304.7 |
| 12.1 to 13.2 | 2.3 | 50.5 | 121.9 | 210.7 | 322.1 | 279.3 |
| 13.2 to 14.3 | 2.4 | 46.4 | 113.7 | 190.8 | 302.2 | 243.9 |
| 14.3 to 15.4 | 2.7 | 43.8 | 111.8 | 183.3 | 292.8 | 223.1 |
| 15.4 to 16.5 | 3.2 | 39.8 | 106.2 | 186.3 | 297.6 | 210.6 |
| 16.5 to 17.6 | 3.4 | 40.0 | 106.2 | 184.0 | 292.9 | 200.5 |
| 17.6 to 18.7 | 4.0 | 37.9 | 102.2 | 181.3 | 297.3 | 190.1 |
| 18.7 to 19.8 | 3.8 | 33.6 | 94.7 | 176.0 | 263.4 | 169.1 |
| 19.8 to 20.9 | 3.0 | 21.9 | 54.5 | 105.3 | 164.0 | 99.7 |
| 20.9 to 22.0 | 3.5 | 19.0 | 47.8 | 92.7 | 150.3 | 86.8 |
| 22.0 to 23.1 | 4.8 | 20.1 | 52.8 | 105.0 | 160.0 | 92.3 |
| 23.1 to 24.2 | 5.0 | 18.2 | 48.0 | 100.7 | 154.5 | 84.9 |
| 24.2 to 25.3 | 4.9 | 15.4 | 42.7 | 90.8 | 134.7 | 72.9 |
| 25.3 to 26.4 | 4.6 | 13.8 | 37.9 | 77.9 | 115.6 | 61.4 |
| 26.4 to 27.5 | 4.9 | 13.3 | 39.4 | 76.0 | 117.8 | 60.7 |
| 27.5 to 28.6 | 1.4 | 3.6 | 10.7 | 21.6 | 33.3 | 16.8 |
| 31.9 to 33.0 | 0.7 | 2.3 | 6.7 | 13.3 | 18.6 | 9.9 |
| 33.0 to 34.1 | 1.6 | 4.5 | 12.9 | 27.3 | 36.0 | 19.4 |
| 34.1 to 35.2 | 3.0 | 8.1 | 24.3 | 50.4 | 69.9 | 36.3 |
| 35.2 to 36.3 | 1.9 | 5.7 | 17.7 | 34.8 | 51.8 | 25.8 |
| 36.3 to 37.4 | 1.6 | 4.5 | 13.7 | 28.3 | 39.2 | 19.7 |
| 37.4 to 38.5 | 1.7 | 4.8 | 14.2 | 28.9 | 41.5 | 20.8 |
| 38.5 to 39.6 | 2.3 | 6.9 | 21.6 | 40.9 | 61.6 | 30.2 |
| 39.6 to 40.7 | 0.5 | 1.8 | 6.0 | 11.2 | 15.7 | 8.0 |
| 40.7 to 41.8 | 1.7 | 4.8 | 15.9 | 31.7 | 43.8 | 21.7 |
| 41.8 to 42.9 | 0.5 | 1.6 | 4.6 | 9.3 | 13.9 | 6.7 |

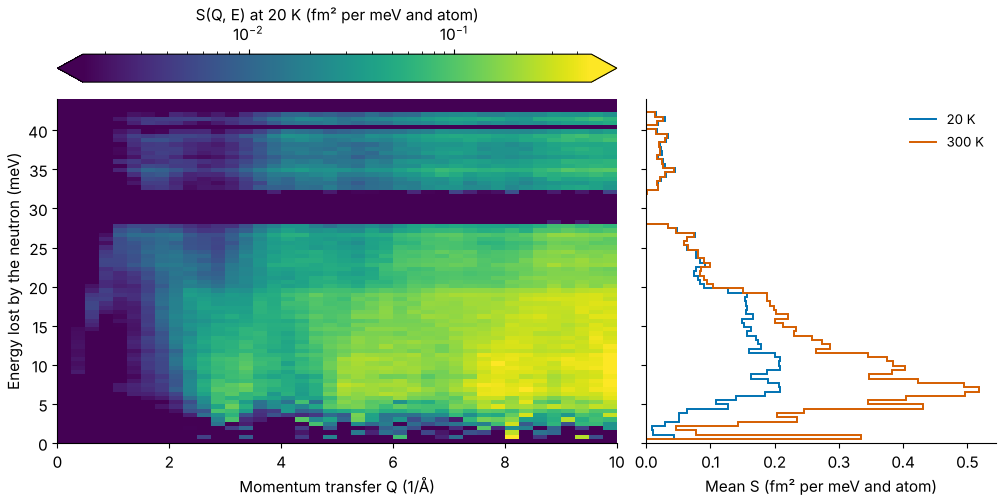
The coherent one-phonon scattering by a powder of F2 at 20 K (left, on a logarithmic scale), and its mean over Q from 2 to 10 1/Å at two temperatures (right). The speckle comes from sampling 100 vectors in each shell of Q.

These are the peaks of the mean spectrum at 20 K. A peak is a bin, 0.55 meV wide, that stands over three combined standard errors above the dip between it and any higher one. The search starts after the first bin that lies wholly above 0.1 THz, and at most the ten highest are listed.

| Energy (meV) | THz | S (fm² per meV and atom) | Standard error of S over ten batches of directions |
| --- | --- | --- | --- |
| 6.9 | 1.66 | 0.2082 | ±0.0043 |
| 10.7 | 2.59 | 0.2086 | ±0.0019 |
| 12.4 | 2.99 | 0.1780 | ±0.0037 |
| 16.2 | 3.92 | 0.1664 | ±0.0014 |
| 22.8 | 5.51 | 0.0915 | ±0.0015 |
| 26.6 | 6.44 | 0.0760 | ±0.0017 |
| 34.9 | 8.44 | 0.0453 | ±0.0010 |
| 37.1 | 8.97 | 0.0238 | ±0.0006 |
| 39.3 | 9.50 | 0.0343 | ±0.0007 |
| 41.5 | 10.03 | 0.0291 | ±0.0005 |

## Limits

As a test, six supercells were drawn from the harmonic phonons' own distribution of displacements, with zero-point motion. This is the rms force that the harmonic constants miss in them, as a share of the whole, at the first of 100, 300 and 600 K where it passes 40%. The test's supercell is smaller than the phonons', and has harmonic constants of its own. A large share need not shift an element's mean frequency much.

| T (K) | All atoms of F2 | Si | Cu | Zn |
| --- | --- | --- | --- | --- |
| 600 | 47% | 36% | 53% | 43% |

The bars cover the sampling alone. Incoherent scattering, absorption, scattering by several phonons and the modes' widths are left out, as is which Q and E an instrument can reach. In F2 47% of the rms force at 600 K isn't harmonic, so its values at that temperature and above are rough.
